# Phonon polaritons: RbXeF3, polymorph S37

The nominal charges in RbXeF3 are Rb +1, Xe +2 and F -1.

The modes are from r²SCAN+rVV10, and the response to a field from r²SCAN, in our DFT code.

Light and a polar vibration of the same frequency mix into a phonon polariton. Its wave vector is k = 2πν√ε(ν), where ε(ν) is ε∞ plus each mode's S/(ν₀² − ν²). The strengths S follow from the Born charges and the modes, and are printed in the log of the infrared spectrum.

With ε∞ of 2.379, 2.589 and 2.215 along x, y and z, and without damping, these give the following. A dash marks a negative permittivity, at which no wave travels. Only the diagonal is used, which is approximate in a crystal of this low symmetry.

| cm⁻¹ | ε xx | ε yy | ε zz | k/2π along x, y, z's fields (cm⁻¹) |
| --- | --- | --- | --- | --- |
| 10.4 | 4.70 | 4.89 | 4.79 | 23 23 23 |
| 20.4 | 4.76 | 4.94 | 5.02 | 45 45 46 |
| 30.4 | 5.14 | 3.45 | 7.15 | 69 56 81 |
| 40.4 | 4.69 | 5.31 | 3.80 | 87 93 79 |
| 50.4 | 4.61 | 3.80 | 4.09 | 108 98 102 |
| 60.4 | 4.90 | 4.51 | 4.54 | 134 128 129 |
| 70.4 | 5.22 | 3.76 | 4.99 | 161 137 157 |
| 80.4 | 3.92 | 4.99 | 5.08 | 159 180 181 |
| 90.4 | 5.04 | 5.06 | 3.85 | 203 203 177 |
| 100.4 | 5.25 | 5.14 | 4.55 | 230 228 214 |
| 110.4 | 5.67 | 5.37 | 5.00 | 263 256 247 |
| 120.4 | 6.25 | 5.64 | 5.49 | 301 286 282 |
| 130.4 | 5.73 | 5.95 | 5.71 | 312 318 312 |
| 140.4 | 7.47 | 6.46 | 6.78 | 384 357 366 |
| 150.4 | 9.41 | 7.21 | 8.26 | 461 404 432 |
| 160.4 | 14.65 | 8.55 | 11.85 | 614 469 552 |
| 170.4 | -501.74 | 11.46 | -272.57 | – 577 – |
| 180.4 | 1.45 | 24.53 | 10.04 | 217 893 571 |
| 190.4 | -90.51 | -3.07 | -139.25 | – – – |
| 200.4 | -4.47 | -6.26 | -14.67 | – – – |
| 210.4 | -4.39 | -1.74 | -6.02 | – – – |
| 220.4 | -1.33 | 0.05 | -2.77 | – 49 – |
| 230.4 | -0.24 | 1.04 | -1.35 | – 235 – |
| 240.4 | 0.07 | 2.16 | -1.54 | 62 353 – |
| 250.4 | 0.75 | 1.54 | -0.25 | 216 311 – |
| 260.4 | 1.08 | 2.02 | 0.17 | 270 371 108 |
| 270.4 | 1.32 | 2.31 | 0.47 | 311 411 186 |
| 280.4 | 1.52 | 2.53 | 0.70 | 346 446 235 |
| 290.4 | 1.69 | 2.71 | 0.88 | 377 478 273 |
| 300.4 | 1.83 | 2.87 | 1.03 | 406 509 305 |
| 310.4 | 1.95 | 3.02 | 1.15 | 433 539 334 |
| 320.4 | 2.06 | 3.15 | 1.26 | 460 569 359 |
| 330.4 | 2.16 | 3.29 | 1.35 | 485 599 383 |
| 340.4 | 2.25 | 3.43 | 1.42 | 511 630 406 |
| 350.4 | 2.34 | 3.57 | 1.49 | 536 662 428 |
| 360.4 | 2.43 | 3.72 | 1.55 | 562 695 449 |
| 370.4 | 2.53 | 3.89 | 1.61 | 589 731 469 |
| 380.4 | 2.63 | 4.08 | 1.65 | 616 769 489 |
| 390.4 | 2.73 | 4.31 | 1.70 | 645 810 509 |
| 400.4 | 2.85 | 4.58 | 1.74 | 676 857 528 |
| 410.4 | 2.99 | 4.92 | 1.78 | 710 911 548 |
| 420.4 | 3.17 | 5.38 | 1.82 | 748 975 567 |
| 430.4 | 3.39 | 6.01 | 1.86 | 793 1055 587 |
| 440.4 | 3.71 | 6.96 | 1.90 | 848 1161 608 |
| 450.4 | 4.19 | 8.57 | 1.96 | 922 1319 630 |
| 460.4 | 5.05 | 11.96 | 2.03 | 1035 1592 656 |
| 470.4 | 7.04 | 23.78 | 2.18 | 1248 2294 694 |
| 480.4 | 17.28 | -81.17 | 2.87 | 1997 – 813 |
| 490.4 | -11.15 | -15.84 | 1.01 | – – 492 |
| 500.4 | -2.69 | -5.32 | 1.59 | – – 632 |
| 510.4 | -0.72 | -2.83 | 1.73 | – – 672 |
| 520.4 | 0.13 | -1.53 | 1.80 | 185 – 698 |
| 530.4 | 0.60 | -0.74 | 1.84 | 410 – 720 |
| 540.4 | 0.90 | -0.20 | 1.87 | 513 – 739 |
| 550.4 | 1.11 | 0.19 | 1.90 | 580 243 758 |
| 560.4 | 1.27 | 0.49 | 1.92 | 631 393 776 |
| 570.4 | 1.39 | 0.72 | 1.93 | 672 485 793 |
| 580.4 | 1.49 | 0.91 | 1.95 | 708 554 810 |
| 590.4 | 1.57 | 1.07 | 1.96 | 739 609 827 |
| 600.4 | 1.63 | 1.19 | 1.97 | 767 656 843 |
| 610.4 | 1.69 | 1.31 | 1.98 | 793 697 859 |
| 620.4 | 1.74 | 1.40 | 1.99 | 818 734 876 |
| 630.4 | 1.78 | 1.48 | 2.00 | 841 768 892 |
| 640.4 | 1.82 | 1.56 | 2.01 | 863 799 908 |
| 650.4 | 1.85 | 1.62 | 2.02 | 885 828 924 |
| 660.4 | 1.88 | 1.68 | 2.02 | 905 855 940 |
| 670.4 | 1.91 | 1.73 | 2.03 | 926 882 955 |
| 680.4 | 1.93 | 1.78 | 2.04 | 945 907 971 |

Where some of the whole tensor's principal values are negative and others positive the crystal is hyperbolic, and guides light on cones. These are the ranges over which the number of negative values stays the same, leaving out those narrower than 3 cm⁻¹:

| From (cm⁻¹) | To (cm⁻¹) | Signs |
| --- | --- | --- |
| 170 | 186 | one principal value negative |
| 186 | 190 | two negative |
| 194 | 197 | two negative |
| 197 | 202 | all three negative |
| 202 | 207 | two negative |
| 208 | 220 | all three negative |
| 220 | 228 | two negative |
| 228 | 239 | one principal value negative |
| 240 | 243 | one principal value negative |
| 245 | 260 | one principal value negative |
| 478 | 485 | one principal value negative |
| 485 | 490 | two negative |
| 490 | 494 | two negative |
| 494 | 520 | two negative |
| 520 | 545 | one principal value negative |

A flat face binds a surface polariton near where ε rises through −1, and a small sphere resonates where it rises through −2. Taking each axis as if it were isotropic, and leaving out crossings that lie within 1 cm⁻¹ of a mode with strength along that axis:

| Axis | ε = −1 (cm⁻¹) | ε = −2 (cm⁻¹) |
| --- | --- | --- |
| x | 179, 204, 223, 508 | 178, 203, 217, 503 |
| y | 191, 214, 527 | 190, 210, 516 |
| z | 34, 175, 196, 233, 242, 487 | 174, 196, 225, 486 |

With a break of under 0.5 cm⁻¹ taken as none, the widest band in which ε is under −1 is 485.2–508.2 cm⁻¹ along x, 478.4–526.6 cm⁻¹ along y and 206.6–233.4 cm⁻¹ along z. Such a band can end within 1 cm⁻¹ of a mode, and so at a crossing that the table leaves out.

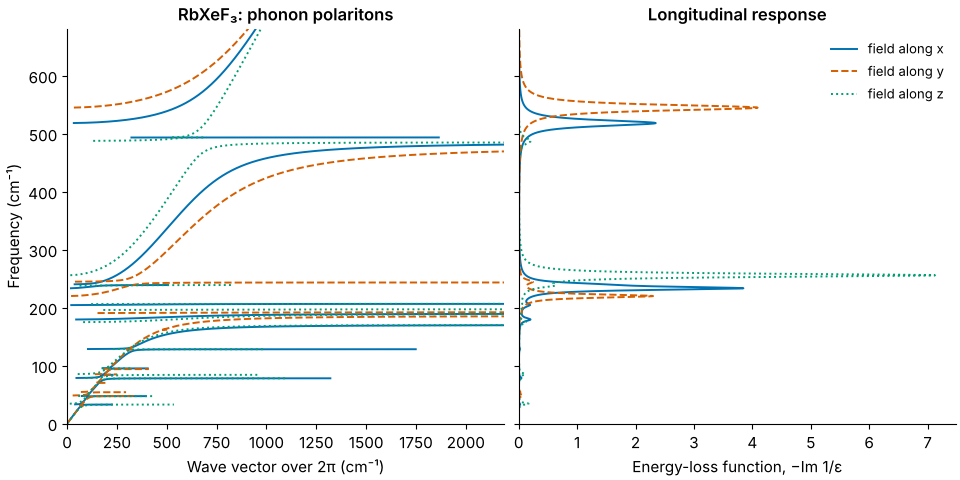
Left: the dispersion of light in polymorph S37 of RbXeF3, without damping, for a field along each Cartesian axis. No wave travels where a curve is missing. Right: the energy-loss function with the assumed widths, which peaks at the longitudinal frequencies.

The widest ranges over which it is hyperbolic without a break, on a grid with steps of 0.11 cm⁻¹, are 478–545, 220–260 and 170–190 cm⁻¹.
